# Local structure and the atoms' vibrations: ErAs3O9, polymorph S1

The nominal charges in ErAs3O9 are Er +3, As +5 and O -2.

The phonons here are calculated in the learned interatomic potential that was used for the structure search.

Total scattering and X-ray absorption fine structure see distances between atoms, blurred by vibration. Neighbours tend to move together, so the blur is less than their separate motions would give. For two atoms joined by the unit vector d, the mean square relative displacement is σ² = d·U₁·d + d·U₂·d − 2⟨(d·u₁)(d·u₂)⟩, where U is an atom's own mean square displacement and the last term is summed over all the phonons with their phases.

## Polymorph S1

The phonons are the learned potential's, from a supercell of 546 atoms and a mesh of 8×8×8 wave vectors. Distances are those of its static structure, with no thermal expansion.

### Near contacts

Each row is a set of contacts that symmetry makes equal, in the first shell of its two elements. Two elements are listed if their shortest distance is within 1.25 times the larger of their nearest-neighbour distances. A shell ends at the widest gap in their distances that begins within 1.35 times the shortest. σ² is in Å². The last column is the share of the two atoms' separate motion at 300 K that their moving together removes.

| Pair | Length (Å) | In the primitive cell | σ² at 20 K | σ² at 100 K | σ² at 200 K | σ² at 300 K | σ² at 450 K | σ² at 600 K | Correlation |
| --- | --- | --- | --- | --- | --- | --- | --- | --- | --- |
| As–O | 1.783 | 12 | 0.0019 | 0.0019 | 0.0020 | 0.0022 | 0.0026 | 0.0032 | 72% |
| As–O | 1.832 | 12 | 0.0022 | 0.0022 | 0.0024 | 0.0027 | 0.0033 | 0.0040 | 65% |
| As–O | 1.854 | 12 | 0.0023 | 0.0024 | 0.0026 | 0.0030 | 0.0038 | 0.0047 | 61% |
| Er–O | 2.270 | 6 | 0.0024 | 0.0027 | 0.0035 | 0.0044 | 0.0060 | 0.0077 | 51% |
| Er–O | 2.281 | 6 | 0.0024 | 0.0027 | 0.0035 | 0.0045 | 0.0060 | 0.0077 | 49% |

Where a shell is narrow, a measurement sees its thermal σ² and the static variance of its lengths added together. By kind, and split at any gap of over 0.2 Å, these are:

| Pair | Contacts in the primitive cell | Mean length (Å) | Static variance (Å²) | Thermal σ² at 20 K (Å²) | At 300 K | Range of lengths (Å) | Range of σ² at 300 K |
| --- | --- | --- | --- | --- | --- | --- | --- |
| As–O | 36 | 1.823 | 0.0009 | 0.0021 | 0.0026 | 1.783 to 1.854 | 0.0022 to 0.0030 |
| Er–O | 12 | 2.276 | 0.0000 | 0.0024 | 0.0044 | 2.270 to 2.281 | 0.0044 to 0.0045 |

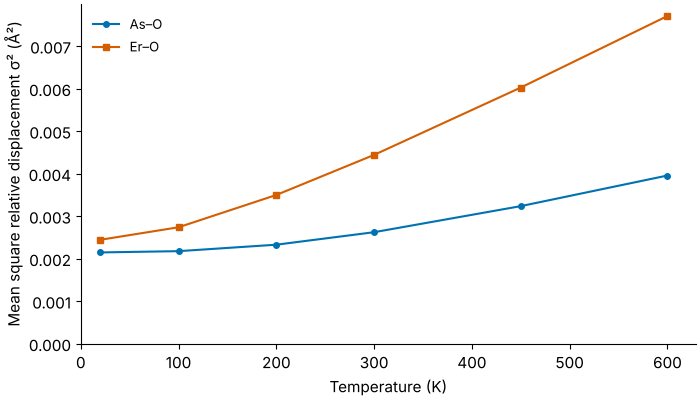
The mean σ² of each kind of near contact in S1. A stiff bond has a small value that rises slowly.

### Pair distribution

Every pair within 13.5 Å adds a Gaussian of variance σ² at its distance. With ρᵢⱼ(r) the pairs of two elements per Å and per atom, each counted from both of its atoms, ρ the atoms per Å³ and w an element's weight, G(r) = Σ wᵢ·wⱼ·ρᵢⱼ(r)/(⟨w⟩²·r) − 4πr·ρ. Here ρ = 1/11.347. For X-rays w is taken as the atomic number, and for neutrons it is the natural element's scattering length in pymatgen's table. At 300 K, in 1/Å²:

| r (Å) | X-rays | neutrons |
| --- | --- | --- |
| 1.20 | −1.33 | −1.33 |
| 1.30 | −1.44 | −1.44 |
| 1.40 | −1.55 | −1.55 |
| 1.50 | −1.66 | −1.66 |
| 1.60 | −1.77 | −1.77 |
| 1.70 | −0.96 | −0.68 |
| 1.80 | 5.52 | 7.77 |
| 1.90 | 1.24 | 2.24 |
| 2.00 | −2.12 | −2.10 |
| 2.10 | −2.19 | −2.22 |
| 2.20 | −0.29 | −0.81 |
| 2.30 | 1.24 | 1.05 |
| 2.40 | −1.65 | −0.48 |
| 2.50 | −2.36 | −0.89 |
| 2.60 | −1.71 | 2.64 |
| 2.70 | 0.07 | 2.48 |
| 2.80 | 2.97 | 0.55 |
| 2.90 | −2.94 | −2.50 |
| 3.00 | −3.00 | −1.96 |
| 3.10 | −2.72 | −1.17 |
| 3.20 | −2.22 | −1.06 |
| 3.30 | −1.41 | −0.43 |
| 3.40 | 0.18 | 1.73 |
| 3.50 | 0.01 | 1.57 |
| 3.60 | 3.48 | −0.30 |
| 3.70 | 14.30 | 1.04 |
| 3.80 | 4.32 | −1.86 |
| 3.90 | −2.39 | −3.03 |
| 4.00 | −2.71 | −2.37 |
| 4.10 | −1.43 | 0.31 |
| 4.20 | 0.40 | 2.89 |
| 4.30 | −1.28 | −0.20 |
| 4.40 | −1.05 | −1.22 |
| 4.50 | 0.75 | 1.17 |
| 4.60 | −0.22 | 1.36 |
| 4.70 | 0.05 | 1.45 |
| 4.80 | 5.02 | 3.36 |
| 4.90 | 0.72 | −0.15 |
| 5.00 | −1.61 | −1.20 |
| 5.10 | −2.73 | −0.17 |
| 5.20 | −3.90 | −1.16 |
| 5.30 | −4.89 | −3.60 |
| 5.40 | −3.49 | −3.15 |
| 5.50 | 0.40 | 0.53 |
| 5.60 | 2.73 | 3.44 |
| 5.70 | 1.07 | 3.28 |
| 5.80 | −1.97 | 1.30 |
| 5.90 | −0.53 | 1.30 |
| 6.00 | 4.22 | −0.05 |
| 6.10 | 5.67 | −0.42 |
| 6.20 | −1.28 | −1.64 |
| 6.30 | −4.69 | −2.80 |
| 6.40 | −4.96 | −3.39 |
| 6.50 | −5.97 | −4.64 |
| 6.60 | −5.27 | −4.01 |
| 6.70 | −1.83 | −1.61 |
| 6.80 | 7.56 | 3.90 |
| 6.90 | 11.57 | 6.63 |
| 7.00 | 3.85 | 5.11 |
| 7.10 | −1.61 | 3.12 |
| 7.20 | −2.83 | 1.98 |
| 7.30 | 0.47 | 1.91 |
| 7.40 | 1.47 | 1.48 |
| 7.50 | −1.43 | 0.55 |
| 7.60 | 0.45 | −0.12 |
| 7.70 | 8.56 | −0.63 |
| 7.80 | 8.32 | −2.43 |
| 7.90 | 2.74 | −3.31 |
| 8.00 | −2.24 | −2.82 |

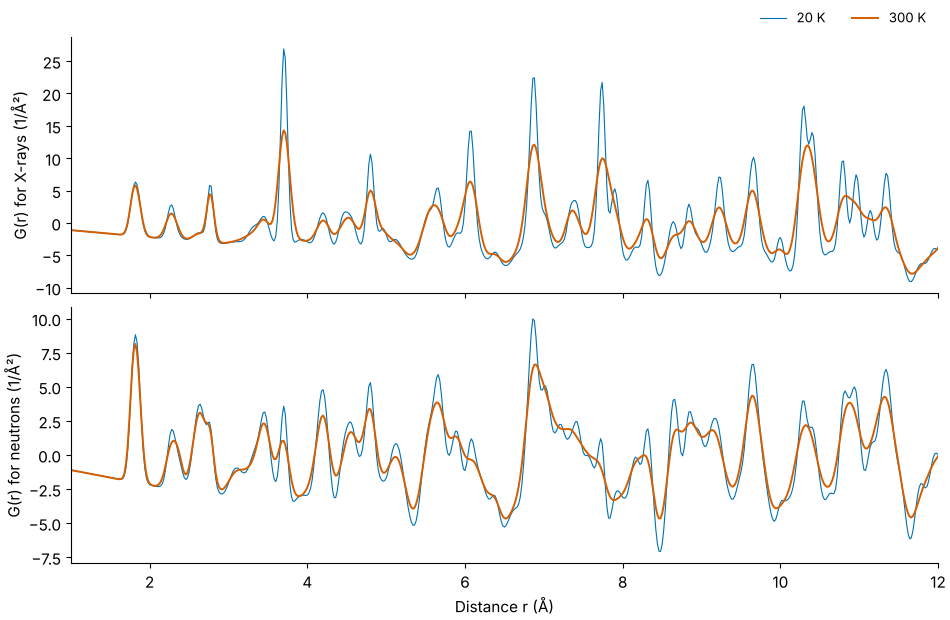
The reduced pair distribution function of S1 at 20 and 300 K, weighted for X-rays and for neutrons. The peaks' widths come from harmonic vibration alone, with no instrument's blur.

### Kinetic energies and isotopes

An atom's kinetic energy K is half of its share of every mode's energy, and its mean force constant is its mass times its mean square angular frequency. K exceeds the classical 3kT/2 by an amount that, when hot, goes as the force constant over the mass, so among one element's sites the stiffest draws the heavy isotopes most. Modes too soft to count elsewhere are given their classical energy here. For a nominal isotope one unit heavier than the element's mean mass m, whether or not it has one, ln β = (K/kT − 3/2)/(m + 1), to first order in the mass. For the first site below at 300 K that is (60.558/25.852 − 1.5)/(16.00 + 1) = 49.56×10⁻³. Between two phases at equilibrium the difference of their 1000 ln β is the vibrational part of the fractionation, per thousand. In the heaviest elements the nucleus's size matters more.

| Element | Atoms | Nearest neighbour (Å) | K at 20 K (meV) | K at 300 K | K at 600 K | Force constant (N/m) | 1000 ln β at 300 K | At 600 K |
| --- | --- | --- | --- | --- | --- | --- | --- | --- |
| O | 6 | 1.783 | 50.458 | 60.558 | 89.719 | 322 | 49.56 | 13.84 |
| O | 6 | 1.832 | 49.570 | 59.389 | 88.956 | 301 | 46.90 | 12.97 |
| O | 6 | 1.854 | 47.891 | 58.400 | 88.395 | 286 | 44.65 | 12.33 |
| As | 6 | 1.783 | 30.794 | 48.592 | 82.847 | 647 | 5.00 | 1.35 |
| Er | 2 | 2.270 | 11.654 | 40.274 | 78.324 | 206 | 0.34 | 0.09 |

## Limits

The motion is harmonic, so the peaks are symmetric. These values have no error bar of their own. With the force constants interpolated between the supercell's own wave vectors, S1 has imaginary modes down to 0.16i THz, which are left out of any sum that meets them. At q = (0, 0, −1/4) in the conventional cell's reciprocal axes, interpolation gives 0.16i THz, and a supercell that holds that wave vector gives 0.51 THz. So that mode is an artefact of the interpolation. No separate long-range electric term is added to the phonons, so the splitting of longitudinal from transverse optical modes is missing at Γ and rough near it.
